# The statistical mechanics of CsRbTlCoCl6

The nominal charges in CsRbTlCoCl6 are Cs +1, Rb +1, Tl +1, Co +3 and Cl -1. This works out the orderings within each of its polymorphs, which polymorph is lowest at each temperature, and whether it would split into other compounds. These energies come from a learned interatomic potential, not from DFT, and are for static structures at zero pressure. Heights are in meV per atom above the lowest state that the search found. A structure is given by its space group, its conventional cell in Å and degrees, and one atom of each site, with its Wyckoff position and fractional coordinates. Wave vectors and meshes refer to the primitive cell that was calculated, which isn't always the one printed. An atom's neighbours are those within 1.2 times the distance of its nearest, with each distance scaled by the two atoms' covalent radii, and any within the sum of those radii.

## Exchanges

The energy in eV to exchange two atoms and relax, from the cheapest to the dearest exchange tried:
In S1, in a cell of 40 atoms: Co with Rb, 1.53 to 1.84; Co with Cs, 1.53 to 2.12; Co with Tl, 0.35 to 1.99; Rb with Cs, 0.01 to 0.10; Rb with Tl, 0.06 to 2.64; Cs with Tl, 0.03 to 2.69.
In S32, in a cell of 40 atoms: Co with Rb, 1.11 to 2.35; Co with Cs, 1.29 to 2.07; Co with Tl, 0.00 to 1.24; Rb with Cs, 0.05 to 0.13; Rb with Tl, 0.07 to 3.17; Cs with Tl, 0.25 to 3.53.
In S286, in a cell of 40 atoms: Co with Rb, 1.01 to 2.03; Co with Cs, 1.82 to 2.48; Co with Tl, 0.05 to 0.79; Rb with Cs, 0.10 to 0.21; Rb with Tl, 0.07 to 1.51; Cs with Tl, 0.35 to 1.83.
In S3948, in a cell of 60 atoms: Co with Rb, 0.17 to 2.87; Co with Cs, 0.80 to 2.72; Co with Tl, -0.54 to 0.29; Rb with Cs, -0.19 to 0.05; Rb with Tl, -0.16 to 0.06; Cs with Tl, -0.36 to 0.23.

## Framework F1

Framework F1 was taken from state S1. In its cell of 40 atoms, Rb, Cs and Tl share sites, which gives 34650 arrangements. With the shared sites taken as alike it has space group P-1, and 2 symmetry operations map the cell on itself. 2213 distinct ones were relaxed. A lattice cluster expansion proposed most of them, by importance sampling, but every energy is the potential's own. In 12 the atoms left the framework as they relaxed.

At 300 K, kT = 0.02585 eV. For F1, the 10 largest terms g exp(−ΔE/kT), with ΔE in eV for the cell of 40 atoms above its lowest ordering, and g the number of arrangements that an ordering stands for:
4.288 × exp(−0.0074/0.02585) = 3.221
2 × exp(−0.0038/0.02585) = 1.724
2 × exp(−0.0059/0.02585) = 1.591
2 × exp(−0.0092/0.02585) = 1.403
2 × exp(−0.0095/0.02585) = 1.386
2 × exp(−0.0095/0.02585) = 1.386
2 × exp(−0.0097/0.02585) = 1.375
4.29 × exp(−0.0305/0.02585) = 1.317
2 × exp(−0.0116/0.02585) = 1.275
2 × exp(−0.0123/0.02585) = 1.244
The other 2203 orderings add 86.28.
Z = 102.2, so F = −kT ln Z = -0.1196 eV for the cell, or -2.99 meV/atom. The mean ΔE is 0.0502 eV, so S = ln Z + ⟨ΔE⟩/kT = 4.627 + 1.942 = 6.569 k for the cell, against ln 34650 = 10.453 k for a random arrangement.

At 900 K, kT = 0.07756 eV. For F1, the 10 largest terms g exp(−ΔE/kT), with ΔE in eV for the cell of 40 atoms above its lowest ordering, and g the number of arrangements that an ordering stands for:
4.288 × exp(−0.0074/0.07756) = 3.898
4.29 × exp(−0.0305/0.07756) = 2.894
13.18 × exp(−0.1239/0.07756) = 2.667
6.49 × exp(−0.0717/0.07756) = 2.574
4.805 × exp(−0.0570/0.07756) = 2.305
5.356 × exp(−0.0742/0.07756) = 2.056
4.27 × exp(−0.0582/0.07756) = 2.015
3.397 × exp(−0.0414/0.07756) = 1.993
8.011 × exp(−0.1084/0.07756) = 1.981
4.66 × exp(−0.0685/0.07756) = 1.927
The other 2203 orderings add 640.2.
Z = 664.5, so F = −kT ln Z = -0.5040 eV for the cell, or -12.60 meV/atom. The mean ΔE is 0.1015 eV, so S = ln Z + ⟨ΔE⟩/kT = 6.499 + 1.309 = 7.808 k for the cell, against ln 34650 = 10.453 k for a random arrangement.

For F1 against temperature: the mean energy and the free energy of the arrangements (meV/atom above the lowest state, without vibrations), their entropy and heat capacity (k per atom), the lowest ordering's share, and the Warren–Cowley parameters of nearest shared sites (Rb-Cs, Rb-Tl, Cs-Tl), which are negative where unlike neighbours are commoner than by chance. Where the atoms' sizes differ much, that shell can miss the longer bonds, and since the parameters are normalised by the overall composition they can then pass their usual bounds. An ordering's symmetry copies count as arrangements here. A random arrangement's entropy is 0.261 k per atom.
100 K: E +0.3, F -0.6, S 0.105, C 0.045, lowest 6.6%, α 0.10 -0.39 -0.27; 21% rests on samples worth 2 independent ones
200 K: E +0.8, F -1.7, S 0.142, C 0.058, lowest 2.1%, α 0.10 -0.36 -0.22; 18% rests on samples worth 7 independent ones
300 K: E +1.3, F -3.0, S 0.164, C 0.048, lowest 1.0%, α 0.10 -0.33 -0.21; 20% rests on samples worth 26 independent ones
450 K: E +1.8, F -5.2, S 0.181, C 0.033, lowest 0.5%, α 0.10 -0.30 -0.21; 24% rests on samples worth 85 independent ones
600 K: E +2.1, F -7.6, S 0.189, C 0.022, lowest 0.3%, α 0.10 -0.29 -0.22; 28% rests on samples worth 152 independent ones
750 K: E +2.4, F -10.1, S 0.193, C 0.016, lowest 0.2%, α 0.10 -0.28 -0.22; 31% rests on samples worth 203 independent ones
900 K: E +2.5, F -12.6, S 0.195, C 0.012, lowest 0.1%, α 0.10 -0.27 -0.22; 33% rests on samples worth 235 independent ones
1050 K: E +2.7, F -15.1, S 0.197, C 0.009, lowest 0.1%, α 0.10 -0.26 -0.23; 34% rests on samples worth 255 independent ones
1200 K: E +2.8, F -17.7, S 0.198, C 0.007, lowest 0.1%, α 0.10 -0.26 -0.23; 35% rests on samples worth 268 independent ones
1500 K: E +2.9, F -22.8, S 0.199, C 0.005, lowest 0.1%, α 0.10 -0.25 -0.23; 37% rests on samples worth 281 independent ones
1800 K: E +3.0, F -28.0, S 0.200, C 0.003, lowest 0.1%, α 0.10 -0.25 -0.23; 38% rests on samples worth 286 independent ones

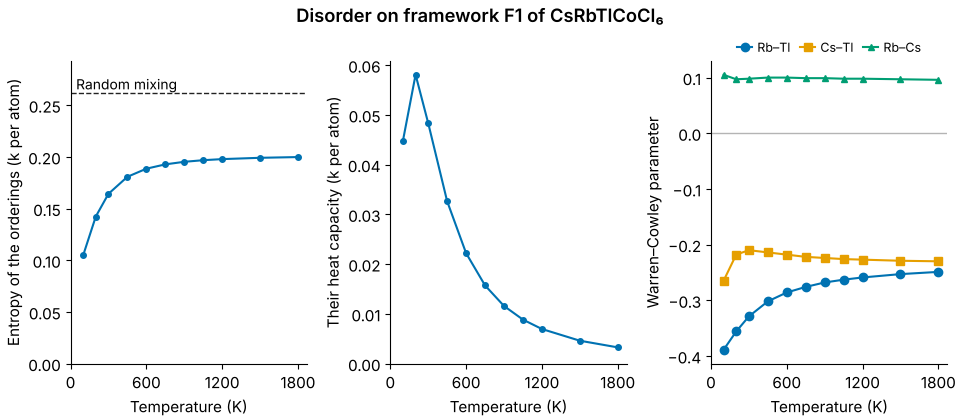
The orderings of framework F1 in equilibrium, without vibrations. Their entropy is 0.164 k per atom at 300 K and 0.195 at 900 K, against 0.261 for random mixing. A negative Warren–Cowley parameter means that unlike neighbours are commoner than by chance.

The lowest ordering of F1:
P-1; a 10.477, b 11.648, c 12.152, α 115.9, β 101.5, γ 106.3
Cs 2i 0.560 0.769 0.212
Cs 2i 0.369 0.562 0.633
Rb 2i 0.256 0.997 0.251
Rb 2i 0.937 0.233 0.285
Tl 2i 0.872 0.587 0.108
Tl 1b 0.000 0.000 0.500
Tl 1d 0.500 0.000 0.000
Co 2i 0.753 0.284 0.611
Co 2i 0.764 0.735 0.894
Cl 2i 0.728 0.695 0.688
Cl 2i 0.599 0.582 0.916
Cl 2i 0.738 0.943 0.995
Cl 2i 0.804 0.334 0.824
Cl 2i 0.929 0.931 0.263
Cl 2i 0.768 0.068 0.513
Cl 2i 0.979 0.736 0.968
Cl 2i 0.582 0.085 0.240
Cl 2i 0.839 0.756 0.427
Cl 2i 0.086 0.574 0.423
Cl 2i 0.469 0.730 0.460
Cl 2i 0.337 0.759 0.941
Cs has 9 Cl at 3.39–4.04 Å; Rb has 8 or 9 Cl at 3.26–3.74 Å; Tl has 6 Cl at 2.49–3.64 Å (uncounted ones from 3.72); Co has 4 Cl at 2.25–2.33 Å.
Volume 29.69 Å³/atom. Energy 0.0 meV/atom.

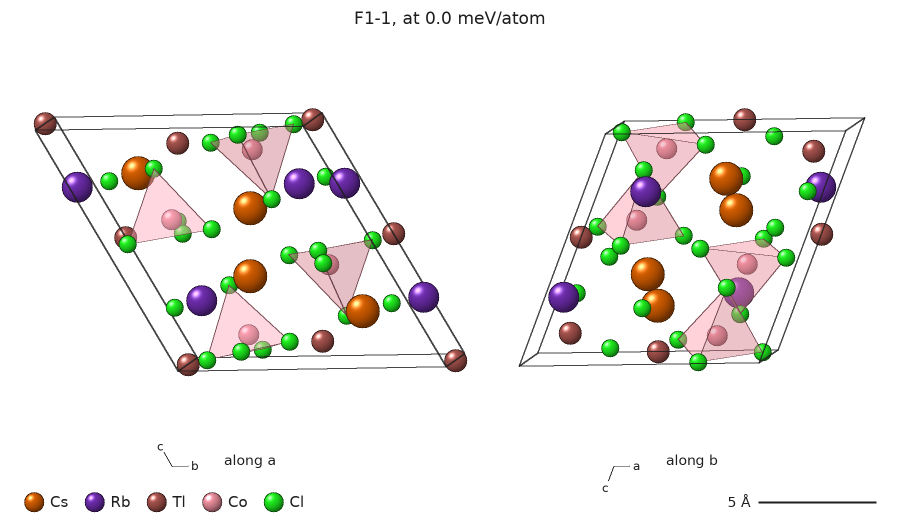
F1-1, at 0.0 meV/atom, seen along a (left) and along b (right), with its conventional cell outlined. Polyhedra are drawn round Co, and the bonds of Cs, Rb and Tl are left out.

The special quasirandom structure of F1, relaxed:
P1; a 10.731, b 11.638, c 12.076, α 108.7, β 114.8, γ 101.9
Cs 0.049 0.239 0.269
Cs 0.681 0.463 0.218
Cs 0.251 0.074 0.614
Cs 0.466 0.054 0.007
Rb 0.021 0.742 0.753
Rb 0.352 0.533 0.812
Rb 0.237 0.567 0.120
Rb 0.465 0.564 0.502
Tl 0.343 0.978 0.283
Tl 0.698 0.008 0.742
Tl 0.723 0.895 0.305
Tl 0.713 0.411 0.796
Co 0.857 0.315 0.550
Co 0.159 0.190 0.970
Co 0.858 0.810 0.036
Co 0.153 0.689 0.470
Cl 0.017 0.038 0.752
Cl 0.317 0.298 0.926
Cl 0.153 0.028 0.032
Cl 0.013 0.458 0.773
Cl 0.322 0.336 0.196
Cl 0.701 0.659 0.054
Cl 0.746 0.456 0.526
Cl 0.980 0.262 0.965
Cl 0.735 0.204 0.320
Cl 0.587 0.703 0.364
Cl 0.032 0.735 0.035
Cl 0.397 0.334 0.580
Cl 0.023 0.544 0.249
Cl 0.326 0.797 0.441
Cl 0.138 0.523 0.524
Cl 0.016 0.940 0.262
Cl 0.306 0.824 0.698
Cl 0.695 0.162 0.564
Cl 0.754 0.956 0.020
Cl 0.974 0.761 0.463
Cl 0.732 0.707 0.805
Cl 0.613 0.209 0.880
Cl 0.031 0.241 0.557
Cl 0.388 0.800 0.070
Cs has 7 to 10 Cl at 3.19–3.84 Å; Rb has 7 or 9 Cl at 3.11–3.90 Å (uncounted ones from 3.93); Tl has 4 to 6 Cl at 2.86–3.57 Å (uncounted ones from 3.52); Co has 5 Cl at 2.19–2.33 Å.
Volume 29.76 Å³/atom. Energy +124.0 meV/atom.

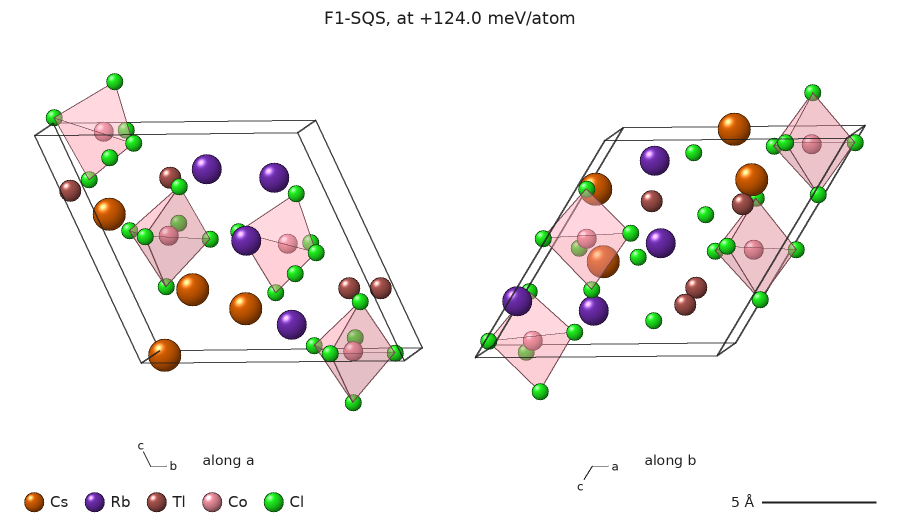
F1-SQS, at +124.0 meV/atom, seen along a (left) and along b (right), with its conventional cell outlined. Polyhedra are drawn round Co, and the bonds of Cs, Rb and Tl are left out.

## Framework F2

Framework F2 was taken from state S32. In its cell of 40 atoms, Rb, Cs and Tl share sites, which gives 34650 arrangements. With the shared sites taken as alike it has space group P1, and 1 symmetry operations map the cell on itself. 1042 distinct ones were relaxed. A lattice cluster expansion proposed most of them, by importance sampling, but every energy is the potential's own. In 194 the atoms left the framework as they relaxed.

At 300 K, kT = 0.02585 eV. For F2, the 10 largest terms g exp(−ΔE/kT), with ΔE in eV for the cell of 40 atoms above its lowest ordering, and g the number of arrangements that an ordering stands for:
1 × exp(−0.0000/0.02585) = 1
1 × exp(−0.0354/0.02585) = 0.2539
1 × exp(−0.0517/0.02585) = 0.1355
1 × exp(−0.0575/0.02585) = 0.1082
3.334 × exp(−0.0890/0.02585) = 0.1064
1 × exp(−0.0610/0.02585) = 0.09446
1 × exp(−0.0612/0.02585) = 0.09359
1 × exp(−0.0627/0.02585) = 0.08852
1 × exp(−0.0633/0.02585) = 0.08635
1 × exp(−0.0672/0.02585) = 0.0742
The other 1032 orderings add 1.357.
Z = 3.399, so F = −kT ln Z = -0.0316 eV for the cell, or -0.79 meV/atom. The mean ΔE is 0.0616 eV, so S = ln Z + ⟨ΔE⟩/kT = 1.223 + 2.384 = 3.608 k for the cell, against ln 34650 = 10.453 k for a random arrangement.

At 900 K, kT = 0.07756 eV. For F2, the 10 largest terms g exp(−ΔE/kT), with ΔE in eV for the cell of 40 atoms above its lowest ordering, and g the number of arrangements that an ordering stands for:
34.2 × exp(−0.1911/0.07756) = 2.911
28.07 × exp(−0.2080/0.07756) = 1.922
3.334 × exp(−0.0890/0.07756) = 1.058
1 × exp(−0.0000/0.07756) = 1
23.27 × exp(−0.2460/0.07756) = 0.9761
4.236 × exp(−0.1183/0.07756) = 0.9212
54.13 × exp(−0.3189/0.07756) = 0.8863
5.215 × exp(−0.1401/0.07756) = 0.8567
6.106 × exp(−0.1570/0.07756) = 0.8065
9.27 × exp(−0.1906/0.07756) = 0.7939
The other 1032 orderings add 56.24.
Z = 68.37, so F = −kT ln Z = -0.3277 eV for the cell, or -8.19 meV/atom. The mean ΔE is 0.2008 eV, so S = ln Z + ⟨ΔE⟩/kT = 4.225 + 2.589 = 6.814 k for the cell, against ln 34650 = 10.453 k for a random arrangement.

For F2 against temperature: the mean energy and the free energy of the arrangements (meV/atom above the lowest state, without vibrations), their entropy and heat capacity (k per atom), the lowest ordering's share, and the Warren–Cowley parameters of nearest shared sites (Rb-Cs, Rb-Tl, Cs-Tl), which are negative where unlike neighbours are commoner than by chance. Where the atoms' sizes differ much, that shell can miss the longer bonds, and since the parameters are normalised by the overall composition they can then pass their usual bounds. An ordering's symmetry copies count as arrangements here. A random arrangement's entropy is 0.261 k per atom.
100 K: E +0.4, F +0.4, S 0.004, C 0.018, lowest 98%, α 0.30 -0.90 -0.56
200 K: E +1.0, F +0.2, S 0.046, C 0.105, lowest 64%, α 0.30 -0.78 -0.61; 3.2% rests on samples worth 5 independent ones
300 K: E +1.9, F -0.4, S 0.090, C 0.106, lowest 29%, α 0.31 -0.61 -0.63; 16% rests on samples worth 14 independent ones
450 K: E +3.1, F -1.8, S 0.128, C 0.080, lowest 10%, α 0.29 -0.44 -0.60; 36% rests on samples worth 31 independent ones
600 K: E +4.1, F -3.6, S 0.149, C 0.063, lowest 4.4%, α 0.27 -0.34 -0.56; 50% rests on samples worth 46 independent ones
750 K: E +4.8, F -5.6, S 0.162, C 0.052, lowest 2.4%, α 0.26 -0.29 -0.52; 58% rests on samples worth 59 independent ones
900 K: E +5.4, F -7.8, S 0.170, C 0.044, lowest 1.5%, α 0.24 -0.26 -0.49; 64% rests on samples worth 71 independent ones
1050 K: E +5.9, F -10.0, S 0.177, C 0.037, lowest 1.0%, α 0.23 -0.24 -0.47; 68% rests on samples worth 82 independent ones
1200 K: E +6.4, F -12.3, S 0.181, C 0.031, lowest 0.7%, α 0.22 -0.24 -0.45; 71% rests on samples worth 93 independent ones
1500 K: E +7.1, F -17.1, S 0.187, C 0.023, lowest 0.4%, α 0.21 -0.23 -0.42; 75% rests on samples worth 110 independent ones
1800 K: E +7.6, F -22.0, S 0.191, C 0.017, lowest 0.3%, α 0.20 -0.22 -0.40; 78% rests on samples worth 121 independent ones

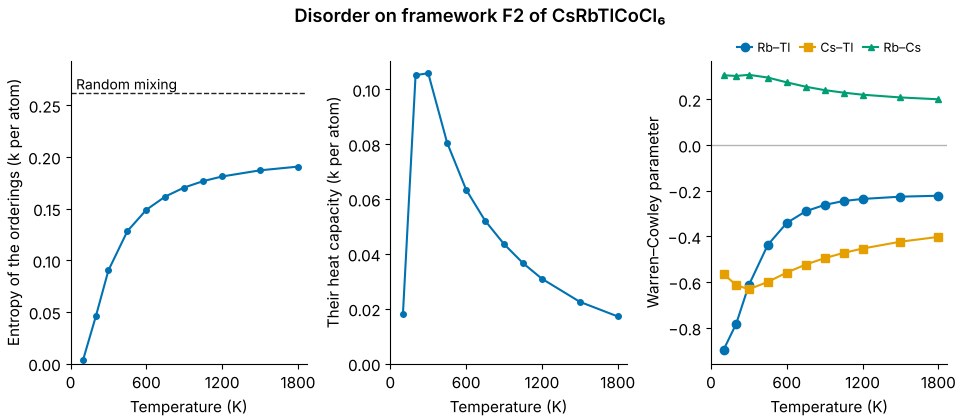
The orderings of framework F2 in equilibrium, without vibrations. Their entropy is 0.090 k per atom at 300 K and 0.170 at 900 K, against 0.261 for random mixing. A negative Warren–Cowley parameter means that unlike neighbours are commoner than by chance.

The lowest ordering of F2:
P1; a 7.126, b 12.986, c 13.471, α 83.4, β 75.7, γ 89.6
Cs 0.065 0.174 0.879
Cs 0.783 0.084 0.428
Cs 0.951 0.827 0.105
Cs 0.179 0.902 0.654
Rb 0.573 0.711 0.877
Rb 0.345 0.647 0.291
Rb 0.437 0.297 0.119
Rb 0.656 0.346 0.707
Tl 0.003 0.499 0.001
Tl 0.233 0.280 0.513
Tl 0.378 0.971 0.250
Tl 0.773 0.717 0.506
Co 0.223 0.573 0.687
Co 0.784 0.435 0.313
Co 0.628 0.033 0.753
Co 0.509 0.000 0.993
Cl 0.288 0.399 0.919
Cl 0.541 0.581 0.690
Cl 0.127 0.408 0.686
Cl 0.954 0.356 0.175
Cl 0.785 0.394 0.931
Cl 0.830 0.341 0.458
Cl 0.466 0.414 0.314
Cl 0.718 0.603 0.077
Cl 0.224 0.608 0.067
Cl 0.194 0.672 0.541
Cl 0.864 0.603 0.314
Cl 0.057 0.653 0.825
Cl 0.800 0.939 0.881
Cl 0.917 0.127 0.658
Cl 0.681 0.891 0.650
Cl 0.452 0.838 0.107
Cl 0.334 0.939 0.877
Cl 0.578 0.865 0.349
Cl 0.073 0.872 0.339
Cl 0.213 0.064 0.110
Cl 0.681 0.063 0.118
Cl 0.435 0.130 0.655
Cl 0.321 0.120 0.354
Cl 0.562 0.161 0.887
Cs has 8 or 11 Cl at 3.44–3.82 Å; Rb has 8 Cl at 3.14–3.68 Å; Tl has 6 Cl at 2.49–3.24 Å; Co has 4 or 6 Cl at 2.26–2.55 Å.
Volume 30.00 Å³/atom. Energy +0.4 meV/atom.

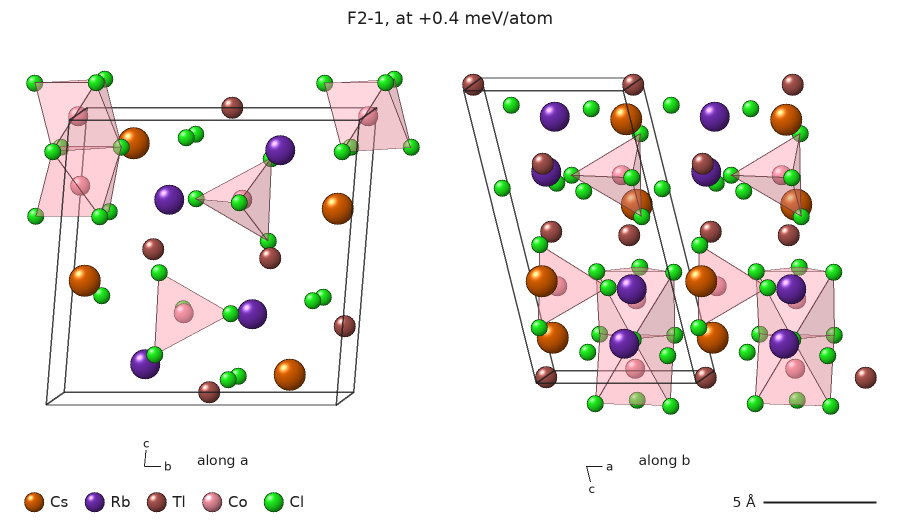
F2-1, at +0.4 meV/atom, seen along a (left) and along b (right), with its conventional cell outlined. Polyhedra are drawn round Co, and the bonds of Cs, Rb and Tl are left out.

The special quasirandom structure of F2, relaxed:
P1; a 7.067, b 12.812, c 14.053, α 85.6, β 77.3, γ 83.5
Cs 0.930 0.826 0.137
Cs 0.184 0.910 0.598
Cs 0.111 0.432 0.922
Cs 0.773 0.706 0.508
Rb 0.471 0.326 0.143
Rb 0.570 0.745 0.881
Rb 0.783 0.106 0.360
Rb 0.570 0.095 0.770
Tl 0.723 0.410 0.670
Tl 0.381 0.628 0.275
Tl 0.942 0.129 0.999
Tl 0.207 0.260 0.497
Co 0.856 0.432 0.308
Co 0.216 0.561 0.644
Co 0.343 0.948 0.270
Co 0.426 0.011 0.041
Cl 0.301 0.580 0.063
Cl 0.032 0.433 0.433
Cl 0.825 0.609 0.284
Cl 0.404 0.592 0.746
Cl 0.663 0.568 0.070
Cl 0.290 0.658 0.505
Cl 0.907 0.594 0.727
Cl 0.901 0.251 0.803
Cl 0.654 0.393 0.895
Cl 0.560 0.373 0.368
Cl 0.268 0.380 0.630
Cl 0.978 0.341 0.175
Cl 0.595 0.061 0.167
Cl 0.550 0.897 0.374
Cl 0.252 0.182 0.339
Cl 0.377 0.188 0.975
Cl 0.132 0.047 0.171
Cl 0.903 0.179 0.570
Cl 0.438 0.131 0.561
Cl 0.245 0.947 0.935
Cl 0.734 0.955 0.940
Cl 0.071 0.881 0.370
Cl 0.662 0.882 0.671
Cl 0.435 0.829 0.141
Cs has 7 to 10 Cl at 3.25–4.09 Å (uncounted ones from 4.05); Rb has 7 to 9 Cl at 3.10–3.84 Å; Tl has 5 to 7 Cl at 2.44–3.62 Å (uncounted ones from 3.16); Co has 4 to 6 Cl at 2.23–2.63 Å.
Volume 30.78 Å³/atom. Energy +109.7 meV/atom.

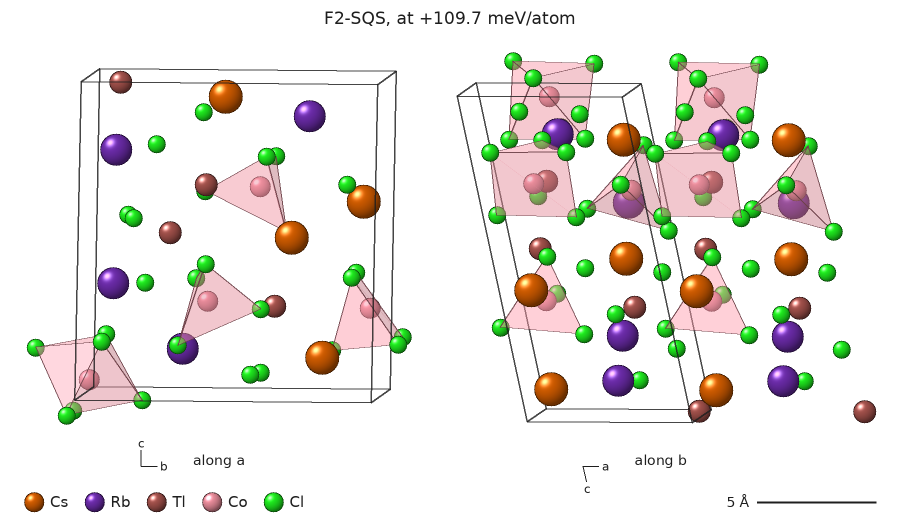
F2-SQS, at +109.7 meV/atom, seen along a (left) and along b (right), with its conventional cell outlined. Polyhedra are drawn round Co, and the bonds of Cs, Rb and Tl are left out.

## Framework F3

Framework F3 was taken from state S286. In its cell of 40 atoms, Rb, Cs and Tl share sites, which gives 34650 arrangements. With the shared sites taken as alike it has space group P1, and 1 symmetry operations map the cell on itself. 987 distinct ones were relaxed. A lattice cluster expansion proposed most of them, by importance sampling, but every energy is the potential's own. In 246 the atoms left the framework as they relaxed.

At 300 K, kT = 0.02585 eV. For F3, the 10 largest terms g exp(−ΔE/kT), with ΔE in eV for the cell of 40 atoms above its lowest ordering, and g the number of arrangements that an ordering stands for:
1 × exp(−0.0000/0.02585) = 1
1 × exp(−0.0331/0.02585) = 0.2777
1 × exp(−0.0503/0.02585) = 0.143
1 × exp(−0.0557/0.02585) = 0.116
1 × exp(−0.0739/0.02585) = 0.05731
1 × exp(−0.0900/0.02585) = 0.03072
1 × exp(−0.0949/0.02585) = 0.02543
1 × exp(−0.0978/0.02585) = 0.02275
1 × exp(−0.1092/0.02585) = 0.01466
1 × exp(−0.1120/0.02585) = 0.01314
The other 977 orderings add 0.09296.
Z = 1.794, so F = −kT ln Z = -0.0151 eV for the cell, or -0.38 meV/atom. The mean ΔE is 0.0290 eV, so S = ln Z + ⟨ΔE⟩/kT = 0.584 + 1.122 = 1.706 k for the cell, against ln 34650 = 10.453 k for a random arrangement.

At 900 K, kT = 0.07756 eV. For F3, the 10 largest terms g exp(−ΔE/kT), with ΔE in eV for the cell of 40 atoms above its lowest ordering, and g the number of arrangements that an ordering stands for:
1 × exp(−0.0000/0.07756) = 1
1 × exp(−0.0331/0.07756) = 0.6524
24.02 × exp(−0.2867/0.07756) = 0.5961
1 × exp(−0.0503/0.07756) = 0.5229
1 × exp(−0.0557/0.07756) = 0.4878
11.9 × exp(−0.2491/0.07756) = 0.4792
1 × exp(−0.0739/0.07756) = 0.3855
7.094 × exp(−0.2279/0.07756) = 0.3757
51.82 × exp(−0.3895/0.07756) = 0.3416
1 × exp(−0.0900/0.07756) = 0.3132
The other 977 orderings add 13.78.
Z = 18.94, so F = −kT ln Z = -0.2281 eV for the cell, or -5.70 meV/atom. The mean ΔE is 0.2276 eV, so S = ln Z + ⟨ΔE⟩/kT = 2.941 + 2.934 = 5.875 k for the cell, against ln 34650 = 10.453 k for a random arrangement.

For F3 against temperature: the mean energy and the free energy of the arrangements (meV/atom above the lowest state, without vibrations), their entropy and heat capacity (k per atom), the lowest ordering's share, and the Warren–Cowley parameters of nearest shared sites (Rb-Cs, Rb-Tl, Cs-Tl), which are negative where unlike neighbours are commoner than by chance. Where the atoms' sizes differ much, that shell can miss the longer bonds, and since the parameters are normalised by the overall composition they can then pass their usual bounds. An ordering's symmetry copies count as arrangements here. A random arrangement's entropy is 0.261 k per atom.
100 K: E +2.3, F +2.2, S 0.003, C 0.012, lowest 97%, α 0.75 -0.88 0.07
200 K: E +2.5, F +2.1, S 0.021, C 0.041, lowest 78%, α 0.67 -0.83 0.14
300 K: E +3.0, F +1.9, S 0.043, C 0.068, lowest 56%, α 0.59 -0.81 0.20
450 K: E +4.1, F +1.1, S 0.077, C 0.101, lowest 30%, α 0.49 -0.76 0.19; 7.3% rests on samples worth 16 independent ones
600 K: E +5.5, F -0.1, S 0.108, C 0.108, lowest 16%, α 0.41 -0.68 0.14; 20% rests on samples worth 27 independent ones
750 K: E +6.8, F -1.7, S 0.131, C 0.096, lowest 8.9%, α 0.33 -0.61 0.09; 33% rests on samples worth 36 independent ones
900 K: E +7.9, F -3.5, S 0.147, C 0.080, lowest 5.3%, α 0.27 -0.55 0.05; 44% rests on samples worth 44 independent ones
1050 K: E +8.9, F -5.4, S 0.158, C 0.066, lowest 3.4%, α 0.23 -0.51 0.01; 52% rests on samples worth 50 independent ones
1200 K: E +9.6, F -7.5, S 0.166, C 0.055, lowest 2.3%, α 0.20 -0.47 -0.01; 58% rests on samples worth 56 independent ones
1500 K: E +10.8, F -12.0, S 0.177, C 0.040, lowest 1.2%, α 0.16 -0.43 -0.05; 66% rests on samples worth 64 independent ones
1800 K: E +11.7, F -16.6, S 0.183, C 0.031, lowest 0.8%, α 0.13 -0.40 -0.07; 71% rests on samples worth 70 independent ones

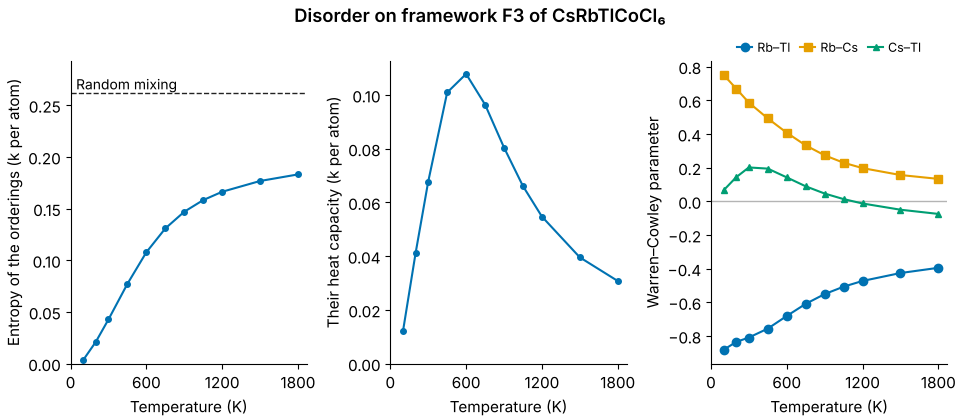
The orderings of framework F3 in equilibrium, without vibrations. Their entropy is 0.043 k per atom at 300 K and 0.147 at 900 K, against 0.261 for random mixing. A negative Warren–Cowley parameter means that unlike neighbours are commoner than by chance.

The lowest ordering of F3:
P1; a 7.244, b 12.749, c 13.602, α 71.7, β 87.4, γ 89.4
Cs 0.470 0.369 0.415
Cs 0.994 0.281 0.189
Cs 0.982 0.849 0.385
Cs 0.487 0.784 0.118
Rb 0.981 0.095 0.602
Rb 0.544 0.195 0.826
Rb 0.519 0.642 0.645
Rb 0.060 0.755 0.876
Tl 0.592 0.491 0.988
Tl 0.014 0.055 0.968
Tl 0.486 0.073 0.262
Tl 0.028 0.406 0.768
Co 0.008 0.611 0.184
Co 0.496 0.984 0.519
Co 0.531 0.914 0.757
Co 0.939 0.489 0.485
Cl 0.168 0.605 0.325
Cl 0.974 0.341 0.425
Cl 0.258 0.101 0.409
Cl 0.276 0.873 0.649
Cl 0.510 0.104 0.625
Cl 0.130 0.228 0.746
Cl 0.792 0.973 0.829
Cl 0.536 0.727 0.865
Cl 0.327 0.960 0.880
Cl 0.731 0.527 0.193
Cl 0.974 0.796 0.102
Cl 0.196 0.544 0.078
Cl 0.729 0.098 0.392
Cl 0.476 0.871 0.403
Cl 0.718 0.617 0.425
Cl 0.751 0.396 0.643
Cl 0.186 0.511 0.579
Cl 0.738 0.873 0.619
Cl 0.336 0.426 0.843
Cl 0.849 0.301 0.938
Cl 0.898 0.583 0.773
Cl 0.224 0.026 0.171
Cl 0.486 0.278 0.178
Cl 0.731 0.015 0.159
Cs has 9 to 11 Cl at 3.43–4.10 Å; Rb has 7 to 9 Cl at 3.19–3.83 Å (uncounted ones from 3.87); Tl has 6 or 7 Cl at 2.46–3.49 Å; Co has 4 or 6 Cl at 2.26–2.56 Å.
Volume 29.79 Å³/atom. Energy +2.2 meV/atom.

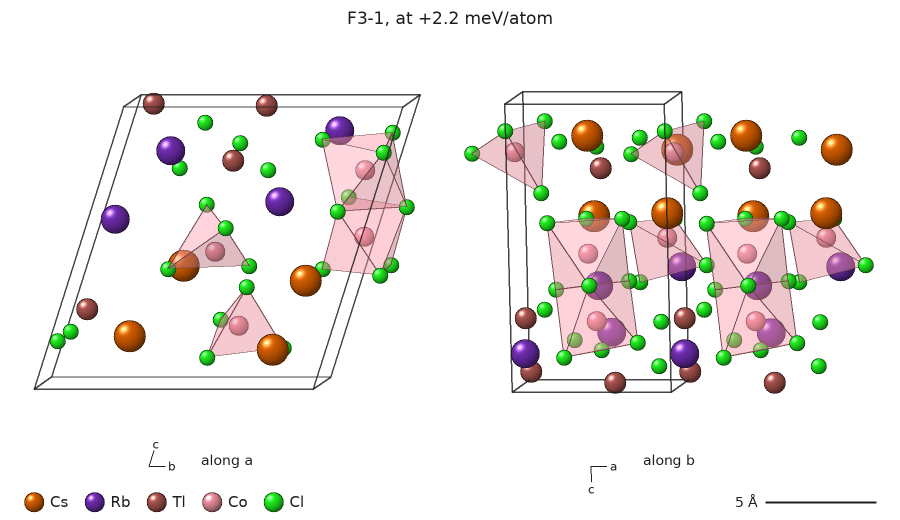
F3-1, at +2.2 meV/atom, seen along a (left) and along b (right), with its conventional cell outlined. Polyhedra are drawn round Co, and the bonds of Cs, Rb and Tl are left out.

The special quasirandom structure of F3, relaxed:
P1; a 6.833, b 13.309, c 14.568, α 72.4, β 87.7, γ 86.6
Cs 0.015 0.251 0.167
Cs 0.981 0.154 0.549
Cs 0.035 0.954 0.994
Cs 0.499 0.921 0.763
Rb 0.560 0.779 0.188
Rb 0.544 0.228 0.933
Rb 0.537 0.551 0.978
Rb 0.000 0.565 0.186
Tl 0.019 0.875 0.362
Tl 0.516 0.349 0.357
Tl 0.464 0.599 0.624
Tl 0.930 0.704 0.786
Co 0.041 0.400 0.867
Co 0.501 0.997 0.476
Co 0.524 0.071 0.249
Co 0.962 0.533 0.503
Cl 0.282 0.404 0.758
Cl 0.996 0.645 0.588
Cl 0.257 0.901 0.555
Cl 0.281 0.104 0.349
Cl 0.526 0.902 0.349
Cl 0.087 0.782 0.205
Cl 0.771 0.030 0.162
Cl 0.519 0.242 0.159
Cl 0.315 0.035 0.151
Cl 0.740 0.462 0.815
Cl 0.041 0.223 0.947
Cl 0.073 0.486 0.981
Cl 0.747 0.896 0.561
Cl 0.482 0.124 0.554
Cl 0.810 0.398 0.589
Cl 0.763 0.624 0.390
Cl 0.259 0.514 0.453
Cl 0.734 0.100 0.354
Cl 0.496 0.538 0.193
Cl 0.725 0.769 0.977
Cl 0.945 0.354 0.347
Cl 0.000 0.956 0.764
Cl 0.343 0.686 0.784
Cl 0.787 0.109 0.789
Cs has 7 to 10 Cl at 3.25–3.82 Å; Rb has 5 to 8 Cl at 3.07–3.89 Å (uncounted ones from 3.71); Tl has 3 to 7 Cl at 2.82–3.49 Å (uncounted ones from 3.45); Co has 4 or 6 Cl at 2.16–2.52 Å.
Volume 31.50 Å³/atom. Energy +144.4 meV/atom.

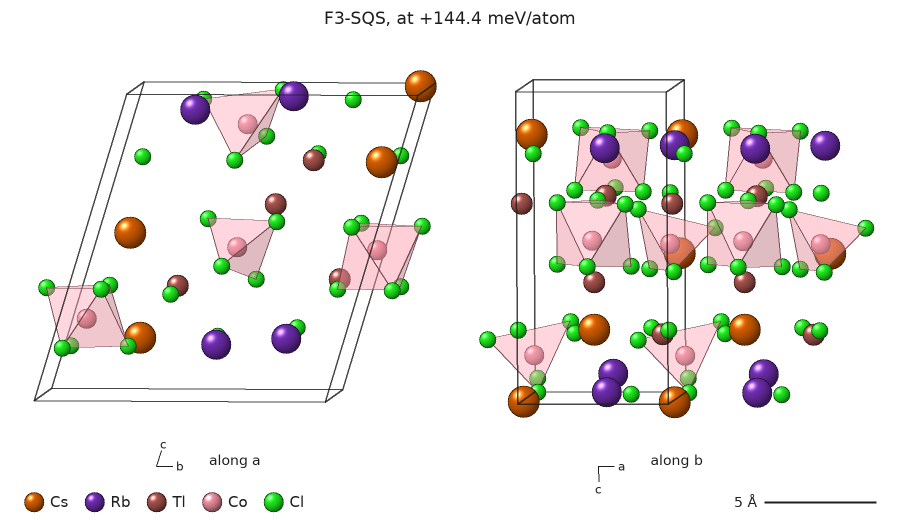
F3-SQS, at +144.4 meV/atom, seen along a (left) and along b (right), with its conventional cell outlined. Polyhedra are drawn round Co, and the bonds of Cs, Rb and Tl are left out.

## Framework F4

Framework F4 was taken from state S3948. In its cell of 60 atoms, Rb, Cs and Tl share sites, which gives 17153136 arrangements. With the shared sites taken as alike it has space group P-1, and 2 symmetry operations map the cell on itself. 1517 distinct ones were relaxed. A lattice cluster expansion proposed most of them, by importance sampling, but every energy is the potential's own. In 81 the atoms left the framework as they relaxed.

At 300 K, kT = 0.02585 eV. For F4, the 10 largest terms g exp(−ΔE/kT), with ΔE in eV for the cell of 60 atoms above its lowest ordering, and g the number of arrangements that an ordering stands for:
1 × exp(−0.0000/0.02585) = 1
2 × exp(−0.0947/0.02585) = 0.05122
2 × exp(−0.0953/0.02585) = 0.05005
2 × exp(−0.1054/0.02585) = 0.03389
2 × exp(−0.1131/0.02585) = 0.02518
2 × exp(−0.1180/0.02585) = 0.02086
2 × exp(−0.1184/0.02585) = 0.02053
2 × exp(−0.1189/0.02585) = 0.0201
2 × exp(−0.1311/0.02585) = 0.01255
2 × exp(−0.1315/0.02585) = 0.01238
The other 1507 orderings add 0.119.
Z = 1.366, so F = −kT ln Z = -0.0081 eV for the cell, or -0.13 meV/atom. The mean ΔE is 0.0355 eV, so S = ln Z + ⟨ΔE⟩/kT = 0.312 + 1.372 = 1.684 k for the cell, against ln 17153136 = 16.658 k for a random arrangement.

At 900 K, kT = 0.07756 eV. For F4, the 10 largest terms g exp(−ΔE/kT), with ΔE in eV for the cell of 60 atoms above its lowest ordering, and g the number of arrangements that an ordering stands for:
454.3 × exp(−0.2740/0.07756) = 13.27
421.4 × exp(−0.2879/0.07756) = 10.3
8144 × exp(−0.5318/0.07756) = 8.563
2288 × exp(−0.4411/0.07756) = 7.756
2477 × exp(−0.4809/0.07756) = 5.024
4906 × exp(−0.5461/0.07756) = 4.291
1512 × exp(−0.4571/0.07756) = 4.169
290.1 × exp(−0.3374/0.07756) = 3.741
875.6 × exp(−0.4332/0.07756) = 3.285
6298 × exp(−0.5905/0.07756) = 3.11
The other 1507 orderings add 93.25.
Z = 156.8, so F = −kT ln Z = -0.3920 eV for the cell, or -6.53 meV/atom. The mean ΔE is 0.4745 eV, so S = ln Z + ⟨ΔE⟩/kT = 5.055 + 6.119 = 11.173 k for the cell, against ln 17153136 = 16.658 k for a random arrangement.

For F4 against temperature: the mean energy and the free energy of the arrangements (meV/atom above the lowest state, without vibrations), their entropy and heat capacity (k per atom), the lowest ordering's share, and the Warren–Cowley parameters of nearest shared sites (Rb-Cs, Rb-Tl, Cs-Tl), which are negative where unlike neighbours are commoner than by chance. Where the atoms' sizes differ much, that shell can miss the longer bonds, and since the parameters are normalised by the overall composition they can then pass their usual bounds. An ordering's symmetry copies count as arrangements here. A random arrangement's entropy is 0.278 k per atom.
100 K: E +52.4, F +52.4, S 0.000, C 0.000, lowest 100%, α 1.00 -2.00 -0.33
200 K: E +52.4, F +52.3, S 0.004, C 0.025, lowest 96%, α 1.00 -1.98 -0.35
300 K: E +52.9, F +52.2, S 0.028, C 0.102, lowest 73%, α 0.99 -1.87 -0.42; 2.2% rests on samples worth 5 independent ones
450 K: E +54.9, F +51.5, S 0.087, C 0.171, lowest 26%, α 0.90 -1.48 -0.35; 29% rests on samples worth 6 independent ones
600 K: E +56.9, F +50.0, S 0.134, C 0.147, lowest 6.7%, α 0.77 -1.10 -0.16; 64% rests on samples worth 10 independent ones
750 K: E +58.7, F +48.1, S 0.164, C 0.127, lowest 1.9%, α 0.66 -0.86 -0.10; 82% rests on samples worth 20 independent ones
900 K: E +60.3, F +45.8, S 0.186, C 0.116, lowest 0.6%, α 0.57 -0.71 -0.10; 91% rests on samples worth 35 independent ones
1050 K: E +61.7, F +43.3, S 0.203, C 0.107, lowest 0.2%, α 0.50 -0.60 -0.12; 95% rests on samples worth 55 independent ones
1200 K: E +63.0, F +40.6, S 0.217, C 0.096, lowest 0.1%, α 0.43 -0.53 -0.13; 97% rests on samples worth 77 independent ones
1500 K: E +65.2, F +34.7, S 0.236, C 0.073, lowest under 0.05%, α 0.33 -0.42 -0.14; 99% rests on samples worth 125 independent ones
1800 K: E +66.9, F +28.4, S 0.248, C 0.055, lowest under 0.05%, α 0.26 -0.35 -0.14; 99% rests on samples worth 169 independent ones

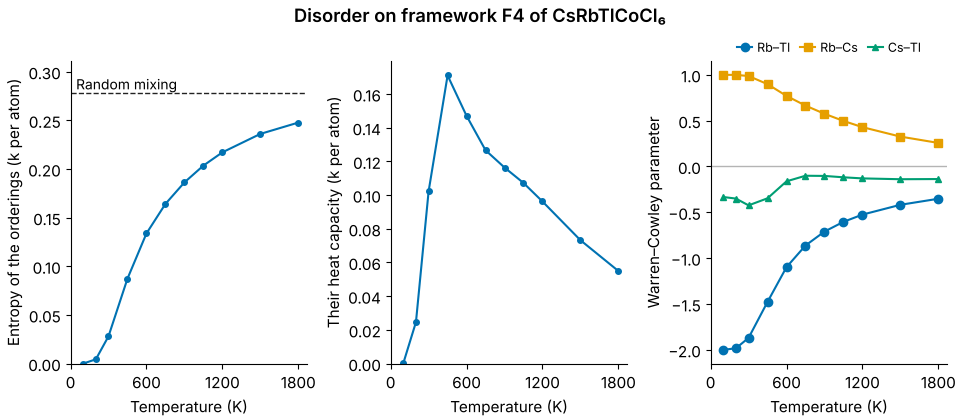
The orderings of framework F4 in equilibrium, without vibrations. Their entropy is 0.028 k per atom at 300 K and 0.186 at 900 K, against 0.278 for random mixing. A negative Warren–Cowley parameter means that unlike neighbours are commoner than by chance.

The lowest ordering of F4:
P1; a 7.321, b 12.549, c 19.083, α 71.2, β 79.5, γ 88.9
Cs 0.950 0.624 0.080
Cs 0.459 0.127 0.080
Cs 0.875 0.874 0.254
Cs 0.385 0.376 0.255
Cs 0.304 0.625 0.420
Cs 0.030 0.376 0.915
Rb 0.578 0.589 0.765
Rb 0.757 0.412 0.570
Rb 0.853 0.151 0.404
Rb 0.211 0.860 0.577
Rb 0.483 0.850 0.931
Rb 0.125 0.140 0.758
Tl 0.596 0.215 0.812
Tl 0.739 0.785 0.522
Tl 0.425 0.747 0.170
Tl 0.909 0.254 0.165
Tl 0.017 0.786 0.809
Tl 0.319 0.214 0.527
Co 0.851 0.500 0.342
Co 0.483 0.501 0.993
Co 0.334 0.003 0.335
Co 0.168 0.500 0.667
Co 0.668 0.000 0.667
Co 0.001 0.998 0.999
Cl 0.732 0.612 0.918
Cl 0.584 0.007 0.558
Cl 0.389 0.913 0.732
Cl 0.742 0.894 0.070
Cl 0.302 0.115 0.408
Cl 0.969 0.108 0.074
Cl 0.073 0.901 0.408
Cl 0.262 0.101 0.927
Cl 0.752 0.993 0.777
Cl 0.593 0.107 0.265
Cl 0.999 0.618 0.590
Cl 0.098 0.610 0.265
Cl 0.042 0.391 0.414
Cl 0.365 0.893 0.261
Cl 0.432 0.604 0.600
Cl 0.791 0.831 0.675
Cl 0.336 0.383 0.745
Cl 0.522 0.384 0.922
Cl 0.673 0.394 0.067
Cl 0.948 0.087 0.603
Cl 0.129 0.608 0.742
Cl 0.176 0.882 0.076
Cl 0.207 0.392 0.592
Cl 0.292 0.610 0.921
Cl 0.159 0.118 0.259
Cl 0.509 0.886 0.410
Cl 0.813 0.617 0.412
Cl 0.603 0.389 0.417
Cl 0.661 0.607 0.268
Cl 0.887 0.390 0.266
Cl 0.825 0.115 0.925
Cl 0.545 0.169 0.660
Cl 0.903 0.396 0.734
Cl 0.448 0.610 0.068
Cl 0.033 0.887 0.926
Cl 0.236 0.391 0.070
Cs has 12 Cl at 3.56–3.83 Å; Rb has 8 to 10 Cl at 3.21–3.81 Å; Tl has 6 or 7 Cl at 2.89–3.46 Å; Co has 6 Cl at 2.25–2.28 Å.
Volume 27.17 Å³/atom. Energy +52.4 meV/atom.

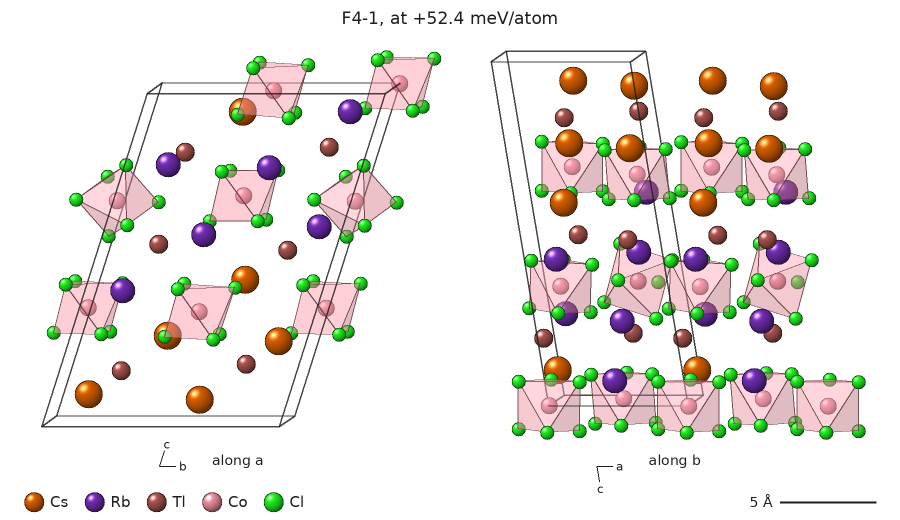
F4-1, at +52.4 meV/atom, seen along a (left) and along b (right), with its conventional cell outlined. Polyhedra are drawn round Co, and the bonds of Cs, Rb and Tl are left out.

The special quasirandom structure of F4, relaxed:
P1; a 7.318, b 12.983, c 18.951, α 70.5, β 79.3, γ 88.4
Cs 0.942 0.615 0.078
Cs 0.851 0.151 0.404
Cs 0.194 0.851 0.576
Cs 0.294 0.617 0.418
Cs 0.486 0.845 0.929
Cs 0.307 0.218 0.523
Rb 0.464 0.133 0.082
Rb 0.742 0.420 0.571
Rb 0.902 0.246 0.169
Rb 0.369 0.394 0.248
Rb 0.019 0.786 0.811
Rb 0.141 0.147 0.770
Tl 0.610 0.208 0.822
Tl 0.586 0.576 0.767
Tl 0.727 0.791 0.523
Tl 0.887 0.860 0.251
Tl 0.433 0.755 0.162
Tl 0.054 0.400 0.906
Co 0.856 0.508 0.335
Co 0.477 0.493 0.992
Co 0.341 0.992 0.330
Co 0.165 0.499 0.672
Co 0.662 0.001 0.671
Co 0.005 0.000 0.006
Cl 0.736 0.594 0.920
Cl 0.566 0.999 0.565
Cl 0.380 0.936 0.743
Cl 0.721 0.921 0.066
Cl 0.346 0.090 0.406
Cl 0.008 0.077 0.094
Cl 0.056 0.913 0.397
Cl 0.289 0.082 0.942
Cl 0.772 0.004 0.774
Cl 0.622 0.063 0.263
Cl 0.977 0.611 0.599
Cl 0.107 0.611 0.259
Cl 0.043 0.396 0.409
Cl 0.327 0.896 0.251
Cl 0.423 0.602 0.597
Cl 0.755 0.828 0.688
Cl 0.349 0.386 0.746
Cl 0.509 0.384 0.919
Cl 0.654 0.381 0.068
Cl 0.939 0.069 0.599
Cl 0.141 0.602 0.748
Cl 0.137 0.854 0.079
Cl 0.189 0.396 0.598
Cl 0.296 0.607 0.916
Cl 0.209 0.135 0.253
Cl 0.487 0.855 0.405
Cl 0.818 0.618 0.407
Cl 0.605 0.403 0.408
Cl 0.669 0.615 0.260
Cl 0.890 0.403 0.258
Cl 0.867 0.148 0.935
Cl 0.565 0.174 0.658
Cl 0.909 0.396 0.748
Cl 0.444 0.596 0.071
Cl 0.007 0.913 0.921
Cl 0.223 0.393 0.064
Cs has 7 to 11 Cl at 3.12–3.99 Å; Rb has 6 to 11 Cl at 2.99–4.07 Å (uncounted ones from 3.99); Tl has 6 to 10 Cl at 2.89–3.77 Å (uncounted ones from 3.61); Co has 6 Cl at 2.22–2.30 Å.
Volume 27.78 Å³/atom. Energy +77.1 meV/atom.

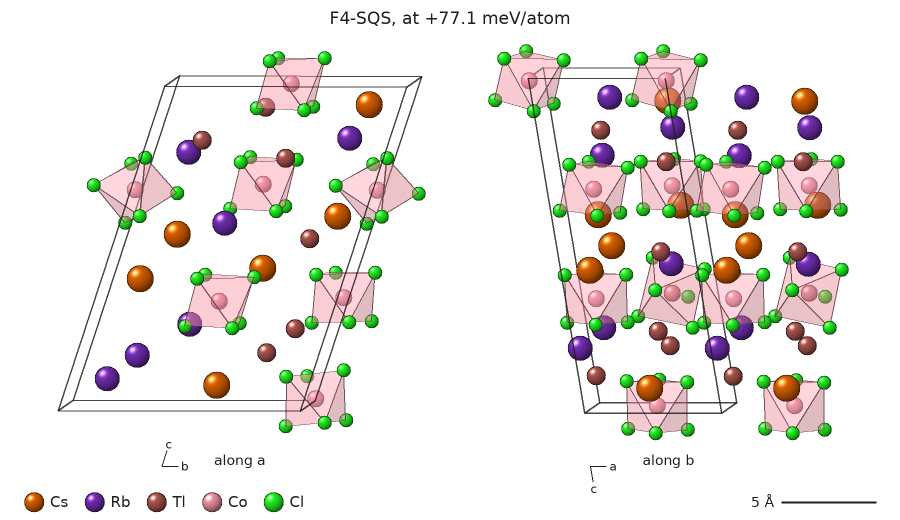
F4-SQS, at +77.1 meV/atom, seen along a (left) and along b (right), with its conventional cell outlined. Polyhedra are drawn round Co, and the bonds of Cs, Rb and Tl are left out.

## Competing phases

289 phases of these elements were relaxed in the same potential. They are known or predicted structures, some with an element swapped. The lowest mixture of them with the composition CsRbTlCoCl6, by shares of the atoms, with formation energies in eV per atom:
0.5000 of CsCoCl3 (P63/mmc), -1.5674
0.1667 of Tl2Cl3 (Pnma), -0.9145
0.3333 of Rb3TlCl6 (P21/c), -1.6520
The mixture's formation energy is -1.4868 and that of the lowest state of CsRbTlCoCl6 is -1.4594 eV per atom, so the crystal lies 27.4 meV/atom above the mixture at 0 K, without zero-point energy. At 0 K in this potential, CsRbTlCoCl6 is unstable against decomposition into CsCoCl3, Tl2Cl3 and Rb3TlCl6. A competing phase that the list lacks would raise that height.

Other phases, with the space group that each started in, its formation energy in eV per atom and its height in meV per atom above that mixture's plane, which isn't unique, as the mixture has fewer phases than elements:
Cs3Tl2Cl9 (R-3c) -1.451, 0
TlCl (Pm-3m) -0.981, 0
Cs11Tl6Cl29 (C2/m) -1.521, +3
Cs2TlCl5 (Pnma) -1.552, +4
TlCl (Cmcm) -0.973, +8
CsRb2CoCl5 (I4/mcm) -1.845, +8
RbCoCl3 (P63/mmc) -1.520, +12
Cs3TlCl6 (Pbcm) -1.691, +14
Tl3CoCl5 (I4/mcm) -1.000, +14
CsCoCl3 (R-3m) -1.553, +14
Rb3CoCl5 (I4/mcm) -1.819, +15
Cs2CoCl4 (Pnma) -1.761, +16
Rb2CoCl4 (Pnma) -1.709, +17
Rb2CoCl4 (Pna21) -1.709, +17
Rb3Tl2Cl9 (R-3c) -1.394, +19
CsTlCl3 (Fm-3m) -1.422, +19
CsTlCl3 (R-3) -1.422, +19
Rb2CoCl4 (P21/m) -1.706, +20
TlCl (Fm-3m) -0.959, +22
TlCoCl3 (Pnma) -1.018, +22
Rb2CoCl4 (I4/mmm) -1.701, +25
RbTlCl3 (C2/c) -1.381, +25
Cs3CoCl5 (I4/mcm) -1.866, +26
RbTl5Cl6 (C2/m) -1.160, +26
RbTlCl4 (I41/a) -1.254, +26
RbTl4Cl5 (Immm) -1.200, +27
RbTl3Cl6 (P21/c) -1.132, +28
Cs2CoCl4 (P21/c) -1.747, +29
RbTl3Cl4 (Cmmm) -1.259, +29
CsTlCl4 (P212121) -1.280, +30
RbTl2Cl3 (Immm) -1.361, +30
TlCoCl3 (Pbca) -1.010, +30
TlCoCl3 (P63cm) -1.010, +31
RbTlCl2 (P4/mmm) -1.564, +31
Tl2CoCl4 (P21/m) -0.992, +32
Rb3Co2Cl7 (I4/mmm) -1.613, +32
TlCoCl3 (P63/mmc) -1.008, +33
Tl5Cl9 (R-3c) -0.852, +34
CsRbTl2Cl8 (I-4) -1.259, +36
TlCl2 (I41/a) -0.834, +36
RbTlCl2 (Fd-3m) -1.559, +36
Rb2TlCl3 (Immm) -1.763, +37
Rb3TlCl4 (I4/mmm) -1.865, +38
Rb4TlCl5 (I4/m) -1.926, +39
CsTl3Cl6 (P21/c) -1.139, +39
CsTlCl4 (Pnma) -1.270, +39
Rb5TlCl6 (C2/m) -1.966, +39
CsTlCl4 (I41/a) -1.269, +40
RbCl (Fm-3m) -2.170, +41
CsTl5Cl6 (C2/m) -1.160, +41
Cs2CoCl4 (I4/mmm) -1.736, +41
TlCl2 (Pnna) -0.825, +45
CsTl4Cl5 (Immm) -1.198, +46
Cs2RbTlCl6 (Fm-3m) -1.639, +48
Cs3TlCl6 (P21/c) -1.656, +50
RbTlCl4 (Pnma) -1.227, +53
CsTl3Cl4 (Cmmm) -1.256, +55
CsRb5Cl6 (C2/m) -2.170, +55
CsRb4Cl5 (Immm) -2.169, +58
RbCl (Pm-3m) -2.151, +59
CsCo4Cl9 (I41/a) -1.193, +61
CsRb3Cl4 (Cmmm) -2.170, +62
Rb2Tl3Cl5 (C2/m) -1.409, +64
Cs4TlCl6 (R-3) -1.844, +64
CsRb2Cl3 (P-3m1) -2.174, +65
Rb6CoCl8 (Fm-3m) -1.918, +66
CsTl2Cl3 (I4/mmm) -1.353, +67
Rb6Tl3Cl14 (P3) -1.483, +67
RbTlCl3 (Fm-3m) -1.337, +69
Rb2Tl2Cl5 (Ima2) -1.420, +70
Cs2Tl2Cl5 (Ima2) -1.459, +70
CsTlCl2 (R-3m) -1.567, +73
Cs2Tl3Cl5 (C2/m) -1.435, +73
CsTlCl3 (Pm-3m) -1.367, +75
CsRbCl2 (R-3m) -2.178, +76
CoCl2 (P-3m1) -1.001, +79
CoCl2 (R-3m) -1.001, +79
Cs4Tl3Cl10 (I4/mmm) -1.463, +80
Cs3Tl2Cl7 (I4/mmm) -1.501, +83
Cs3Rb2Cl5 (Imm2) -2.179, +84
Cs5Rb3Cl8 (R-3m) -2.180, +86
Cs2RbCl3 (P-3m1) -2.183, +86
Cs6Tl3Cl14 (P3) -1.510, +86
Rb3Tl4Cl8 (C2/m) -1.361, +90
Rb3TlCl6 (Fm-3m) -1.562, +90
Tl3Cl7 (Pna21) -0.758, +90
Cs3Co2Cl8 (R-3m) -1.519, +91
Cs3TlCl6 (Fm-3m) -1.614, +91
Cs2TlCl4 (I4/mmm) -1.593, +93
Cs3TlCl4 (P2/c) -1.876, +93
Cs3RbCl4 (Cmmm) -2.183, +93
CsCl (Pm-3m) -2.205, +94
Cs4TlCl5 (I4) -1.940, +95
Cs4RbCl5 (Immm) -2.185, +95
Rb3Co2Cl9 (P63/mmc) -1.407, +96
Cs5RbCl6 (C2/m) -2.187, +96
Cs5TlCl6 (C2/m) -1.982, +97
Tl3Co2Cl9 (P63/mmc) -0.879, +97
Rb3Co2Cl8 (R-3m) -1.471, +97
Tl6Co3Cl14 (P3) -0.893, +97
Cs3Co2Cl9 (P63/mmc) -1.441, +100
Rb6Co3Cl14 (P3) -1.531, +101
CsCl (Fm-3m) -2.195, +104
Cs2Rb3Cl5 (C2/m) -2.141, +104
Tl5Cl6 (C2/m) -0.845, +106
RbTl3Cl8 (P-3m1) -0.967, +108
CsTl3Cl8 (P-3m1) -0.981, +109
Cs2TlCl3 (R-3c) -1.745, +114
Cs3Tl2Cl6 (I4/mmm) -1.551, +118
CoCl2 (P-3m1) -0.959, +121
TlCl3 (C2/m) -0.693, +122
TlCl3 (P-1) -0.693, +122
Cs6CoCl8 (Fm-3m) -1.928, +126
Cs3CoCl6 (R-3c) -1.636, +132
Cs4TlCl6 (P4/mnc) -1.770, +139
Rb2CoCl5 (I4mm) -1.444, +147
CsRbCl2 (Cmcm) -2.105, +149
Cs2CoCl5 (I4mm) -1.486, +150
Cs2RbCl3 (Cmcm) -2.108, +161
CsCoCl4 (Pnma) -1.236, +179
RbCoCl4 (Pnma) -1.195, +190
Rb2CoCl6 (Fm-3m) -1.291, +195
CsCo2Cl7 (P21/m) -1.036, +202
Cs2CoCl6 (Fm-3m) -1.323, +203
Cs3CoCl7 (P4/mbm) -1.458, +209
CoCl3 (C2/m) -0.730, +242
CoCl3 (P312) -0.729, +244
CoCl3 (Fddd) -0.727, +245
TlCl4 (C2/m) -0.526, +255
CsCl2 (C2/m) -1.447, +302
RbCl3 (Pnma) -1.077, +353
TlCl5 (Pm) -0.404, +355
CsCl3 (Pnma) -1.107, +367
CsRbCl6 (P-1) -1.067, +384
Rb6Cl5 (C2/m) -1.930, +422
CsCl4 (P21/c) -0.866, +443
RbCl4 (P1) -0.823, +450
CsCl5 (Cm) -0.726, +473
Cs6Cl5 (C2/m) -1.967, +481
RbCl5 (Cm) -0.682, +487
CsRb4Cl4 (C2/m) -1.893, +510
Cs2Rb3Cl4 (C2/m) -1.895, +527
Cs4RbCl4 (C2/m) -1.912, +550
Cs5Cl4 (I4/m) -1.919, +563
Rb4Cl3 (R-3m) -1.833, +600
RbCl8 (Cm) -0.369, +627
Rb2Cl13 (P-1) -0.437, +628
Cl2 (Cmce) 0.000, +649
Cs4Cl3 (R-3m) -1.859, +675
Cl2 (P42/ncm) 0.080, +729
Tl (P63/mmc) 0.000, +1313
Tl (Im-3m) 0.000, +1313
Tl (Fm-3m) 0.002, +1315
Tl (P63/mmc) 0.003, +1316
Cs2Cl (Cmcm) -1.396, +1453
CsTl11 (I41/amd) -0.046, +1487
RbTl12 (I4/mmm) -0.011, +1491
RbTl11 (P6/mmm) -0.020, +1498
CsTl11 (P6/mmm) -0.021, +1512
CsRbTl17 (R3m) -0.038, +1543
Cs2Tl17 (R-3m) -0.046, +1544
RbTl8 (I4/mmm) -0.034, +1552
CsTl8 (I4/mmm) -0.026, +1580
CsTl7 (Immm) -0.041, +1601
RbTl7 (Immm) -0.018, +1602
Cs8RbCl4 (I4/m) -1.277, +1642
Cs2RbTl16 (R3m) -0.047, +1673
RbTl5 (C2/m) -0.047, +1676
CsTl5 (C2/m) -0.064, +1688
RbTl4 (I4/mmm) -0.072, +1732
Rb3Tl13 (Amm2) -0.039, +1735
CsTl4 (I4/mmm) -0.097, +1743
Rb3Tl11 (Immm) -0.081, +1759
Cs3Tl13 (Amm2) -0.044, +1763
Rb2Tl7 (P-3m1) -0.089, +1770
Cs3Tl11 (Immm) -0.084, +1794
RbTl3 (Cmcm) -0.108, +1819
Cs2Tl7 (R-3m) -0.077, +1821
CsRbTl6 (Amm2) -0.117, +1832
CsTl3 (Cmcm) -0.131, +1841
CsRb2Tl9 (R-3m) -0.087, +1855
RbTl3 (P63/mmc) -0.072, +1856
CsTl3 (P63/mmc) -0.092, +1880
CsTl3 (I-4m2) -0.069, +1903
RbTl3 (I-4m2) -0.003, +1924
Cs8Tl11Cl (R-3c) -0.394, +1940
Co (P-3m1) 0.000, +1942
Co (P63/mmc) 0.000, +1942
Co (P63/mmc) 0.003, +1946
Co (Fm-3m) 0.009, +1952
Rb2Tl5 (C2/c) -0.049, +1967
RbTl2 (Imma) -0.135, +1998
RbTl2 (P63/mmc) -0.113, +2020
CsRb3Tl8 (P3m1) -0.114, +2034
Cs2RbCl (R-3m) -1.045, +2034
CsRb14Tl27 (P-62m) -0.144, +2051
Rb5Tl9 (P-62m) -0.140, +2051
CsTl2 (P4/nmm) -0.131, +2060
Cs5Tl9 (P-62m) -0.175, +2079
Cs8Tl8Cl (R-3) -0.406, +2108
Rb8Tl11 (R-3c) -0.151, +2197
Rb2Tl3 (I4/mmm) -0.096, +2200
Cs2Tl3 (I4/mmm) -0.152, +2215
Cs8Tl11 (R-3c) -0.186, +2236
Cs5Tl6 (C2/m) -0.127, +2383
RbTl (Cmce) -0.134, +2408
Cs3RbCl (Pm-3m) -0.823, +2430
RbTl (Cmcm) -0.100, +2442
CsTl (Cmce) -0.171, +2460
RbTl (P63/mmc) -0.078, +2464
RbTl (Fd-3m) -0.049, +2493
CsTl (Cmcm) -0.129, +2501
CsTl (P63/mmc) -0.097, +2534
Rb5Tl4 (R-3m) -0.057, +2621
Cs4RbCl (Pmmn) -0.669, +2700
Cs5Cl (C2/c) -0.667, +2731
CsRb6Tl4 (I-42m) -0.061, +2832
Cs4Rb2Cl (C2/m) -0.583, +2843
Cs6Rb2Cl (Immm) -0.453, +3089
Cs5Rb4Cl (I4/mmm) -0.411, +3136
Cs12Rb5Cl2 (Immm) -0.400, +3154
Cs8Rb2Cl (Cm) -0.348, +3268
Cs3Tl (Cmcm) -0.016, +3273
Cs7Rb4Cl (C2/m) -0.333, +3282
Cs6Rb8Cl (R-3) -0.250, +3384
Cs6Rb9Cl (I4/m) -0.256, +3386
Cs6Rb12Cl (R-3m) -0.215, +3448
Cs12Rb7Cl (R-3) -0.191, +3530
Cs9Rb6Tl (I4/m) 0.013, +3730
Rb (Fm-3m) 0.000, +3771
Rb (I4/mmm) 0.000, +3772
Rb (Im-3m) 0.001, +3772
Rb (P-1) 0.001, +3772
CsRb8 (I4/mmm) 0.001, +3792
CsRb7 (P4/mmm) 0.001, +3795
Cs2Rb13 (P-1) 0.001, +3796
CsRb5 (Cmmm) 0.002, +3803
Cs3Rb13 (Amm2) 0.002, +3806
CsRb4 (Immm) 0.006, +3813
Cs2Rb7 (P-31m) 0.002, +3813
CsRb3 (Fm-3m) -0.001, +3815
CsRb3 (I4/mmm) 0.000, +3816
CsRb3 (P63/mmc) 0.001, +3817
CsRb3 (Pm-3m) 0.002, +3817
Cs3Rb8 (C2/m) 0.001, +3820
Cs2Rb5 (C2/c) 0.002, +3824
Cs3Rb11 (Immm) 0.024, +3833
CsRb2 (P63/mmc) 0.012, +3842
Cs3Rb4 (Immm) 0.001, +3848
Cs4Rb5 (I4/mmm) 0.004, +3854
Cs6Rb7 (P63/mmc) 0.008, +3861
CsRb (Cmmm) 0.003, +3863
Cs3Rb7 (P63mc) 0.039, +3863
Cs4Rb7 (P-6m2) 0.031, +3866
Cs5Rb4 (I4/mmm) 0.002, +3871
Cs4Rb3 (Immm) 0.001, +3873
Cs2Rb3 (Immm) 0.037, +3879
Cs5Rb3 (P4/mmm) -0.001, +3881
Cs6Rb5 (Immm) 0.016, +3883
Cs5Rb6 (C2/m) 0.032, +3884
Cs3Rb2 (Fdd2) 0.008, +3885
Cs2Rb (I4/mmm) -0.001, +3888
Cs5Rb2 (C2/c) 0.001, +3898
Cs3Rb (P63/mmc) 0.000, +3904
Cs7Rb2 (P-31m) 0.002, +3911
Cs8Rb5 (C2/m) 0.031, +3911
Cs5Rb (Cmmm) 0.001, +3919
Cs4Rb (Fdd2) 0.008, +3921
Cs7Rb3 (P63mc) 0.027, +3922
Cs6Rb (R-3) 0.001, +3924
Cs7Rb (Fm-3m) 0.002, +3928
Cs8Rb (I4/mmm) 0.001, +3929
Cs11Rb3 (Immm) 0.024, +3934
Cs13Rb (R3) 0.001, +3936
Cs17Rb (P2/m) 0.000, +3938
Cs15Rb (P-6m2) 0.001, +3938
Cs (Im-3m) 0.000, +3948
Cs12Rb (Im-3) 0.014, +3948
Cs (P63/mmc) 0.001, +3949
Cs (Pbcm) 0.001, +3949
Cs17Rb2 (R-3m) 0.054, +3983

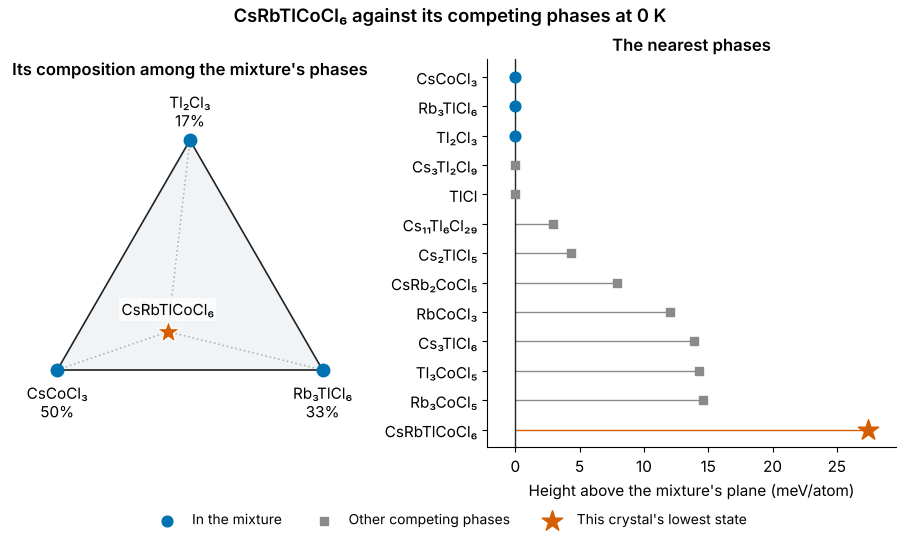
At 0 K the lowest state of CsRbTlCoCl6 lies 27.4 meV/atom above the lowest mixture of the competing phases that were tried, which by shares of the atoms is 50% CsCoCl3, 33% Rb3TlCl6 and 17% Tl2Cl3. On the right, the lowest form of each nearby phase is set against a plane through the mixture's energies. With fewer phases than elements that plane isn't unique, so the other phases' heights depend on its choice.

## The polymorphs against temperature

A polymorph is one ordered structure, or one framework with all its orderings, and states of nearly the same structure count as one. Its free energy is its static energy, with the free energy of its own orderings if it has any, plus harmonic vibrations, which for a framework are interpolated between those of up to three orderings. The symmetry copies of a framework's lowest ordering don't count as entropy in it, though some may remain where its symmetry wasn't found. Polymorphs don't mix: at each temperature the crystal takes the one of lowest free energy. The harmonic estimate flatters floppy frameworks, above all when hot, and knows nothing of melting. Orderings are worked out for only a few frameworks at most, so any other polymorph has no entropy of mixing, and its free energy is an upper bound.

The polymorphs in order of free energy at 300 K, with the space group (at a tolerance of its own, so it can differ from the other tables') and the volume in Å³/atom of the lowest state, and the energy in meV per atom above the products: static, and then the free energy at 100, 300, 600 and 900 K:
F1, P-1, 29.69: +27.4; +25.1, +18.7, +13.5, +17.8 (orderings of one framework)
F2, P1, 30.00: +27.8; +26.0, +21.4, +17.3, +21.7 (orderings of one framework)
F3, P1, 29.79: +29.6; +27.7, +23.6, +20.7, +25.3 (orderings of one framework)
S432, P1, 30.11: +32.4; +29.6, +24.2, +21.6, +27.9
S486, P1, 30.03: +33.0; +30.1, +24.7, +21.9, +28.9
S686, P1, 30.07: +34.8; +31.5, +25.1, +21.1, +26.7
S383, P1, 30.22: +31.7; +29.5, +25.3, +24.3, +33.1
S675, P1, 29.92: +34.7; +31.6, +25.5, +21.7, +27.6
S534, P1, 30.02: +33.4; +30.7, +25.5, +22.9, +29.3
S521, P1, 30.03: +33.3; +30.8, +25.7, +23.6, +30.2
S572, P1, 30.17: +33.8; +31.1, +26.0, +23.9, +31.4
S808, P-1, 30.84: +35.6; +32.6, +26.2, +22.1, +27.8 (its lowest state is S806)
S663, P1, 29.91: +34.6; +31.8, +26.2, +23.3, +30.0 (its lowest state is S661)
S452, P1, 29.38: +32.7; +30.5, +26.4, +25.6, +34.6
S1086, P1, 30.97: +36.5; +33.4, +26.4, +20.9, +24.5 (its lowest state is S943; soft modes, so its free energy is rough)
S465, P1, 29.53: +32.8; +30.7, +26.7, +26.2, +35.5
S1067, C2, 30.54: +37.2; +34.0, +27.2, +22.7, +27.9
S497, P1, 29.84: +33.2; +31.2, +27.4, +27.1, +36.6
S1245, P1, 30.93: +37.9; +34.8, +28.1, +22.6, +26.7 (soft modes, so its free energy is rough)
S1438, P1, 30.69: +38.9; +35.5, +28.1, +22.6, +26.9
S1484, P1, 31.18: +39.2; +35.7, +28.2, +22.6, +26.7 (soft modes, so its free energy is rough)
S1683, P1, 30.51: +40.0; +36.7, +29.3, +23.6, +27.6 (its lowest state is S1644; soft modes, so its free energy is rough)
S2197, P1, 31.26: +43.6; +40.0, +31.8, +24.7, +27.4 (its lowest state is S2144; soft modes, so its free energy is rough)
S2024, P1, 30.84: +42.7; +39.5, +32.7, +28.1, +33.2
S2035, P1, 31.35: +42.8; +39.9, +33.5, +29.5, +35.3
S2171, C2, 31.27: +43.9; +41.5, +36.3, +34.0, +41.6 (vibrations borrowed from the most alike state)
F4, P-1, 27.17: +79.8; +82.6, +84.8, +94.1, +112.0 (orderings of one framework)

Would CsRbTlCoCl6 split into other compounds? At each temperature in K, its lowest polymorph, that polymorph's free energy in meV per atom above the products', so that it splits where this is positive, and the reaction:
0 (static): S1, +27.4; 3 CsRbTlCoCl6 → 3 CsCoCl3 + Tl2Cl3 + Rb3TlCl6
100: F1, +25.1; 3 CsRbTlCoCl6 → 3 CsCoCl3 + Rb3TlCl6 + Tl2Cl3
200: F1, +21.8; 3 CsRbTlCoCl6 → 3 CsCoCl3 + Rb3TlCl6 + Tl2Cl3
300: F1, +18.7; 6 CsRbTlCoCl6 → 3 CsCoCl3 + Cs3Tl2Cl9 + 2 Tl2Cl3 + 3 Rb2CoCl4
450: F1, +16.0; 6 CsRbTlCoCl6 → 3 CsCoCl3 + Cs3Tl2Cl9 + 2 Tl2Cl3 + 3 Rb2CoCl4
600: F1, +13.5; 12 CsRbTlCoCl6 → 3 CsCoCl3 + 2 RbCoCl3 + 3 Cs3Tl2Cl9 + 2 Tl3CoCl5 + 5 Rb2CoCl4
750: F1, +12.0; 4 CsRbTlCoCl6 → CsCoCl3 + Cs3Tl2Cl9 + 2 Rb2CoCl4 + Tl2CoCl4
900: F1, +17.8; 8 CsRbTlCoCl6 → 3 Cs2CoCl4 + Tl3CoCl5 + 4 Rb2CoCl4 + 2 CsTlCl3 + 3 TlCl3 (gas)

In this potential, at 100 and 200 K CsRbTlCoCl6 is unstable, and would split into CsCoCl3, Rb3TlCl6 and Tl2Cl3; at 300 and 450 K it is unstable, and would split into Cs3Tl2Cl9, CsCoCl3, Rb2CoCl4 and Tl2Cl3; at 600 K it is unstable, and would split into Cs3Tl2Cl9, CsCoCl3, Rb2CoCl4, RbCoCl3 and Tl3CoCl5; at 750 K it is unstable, and would split into Cs3Tl2Cl9, CsCoCl3, Rb2CoCl4 and Tl2CoCl4; at 900 K it is unstable, and would split into Cs2CoCl4, CsTlCl3, Rb2CoCl4, Tl3CoCl5 and TlCl3 gas. The products are the lowest mixture of the competing phases at each temperature, as ordered harmonic solids or ideal gases at 1 bar. There are no liquids, so a temperature at which a gas appears is rough. They form no solid solutions, which flatters a hot crystal. Nothing here says how fast it would split. At 300 K, the form of Cs3Tl2Cl9 that is used had over 1% of imaginary modes in a small supercell, so the products' free energy is rough.

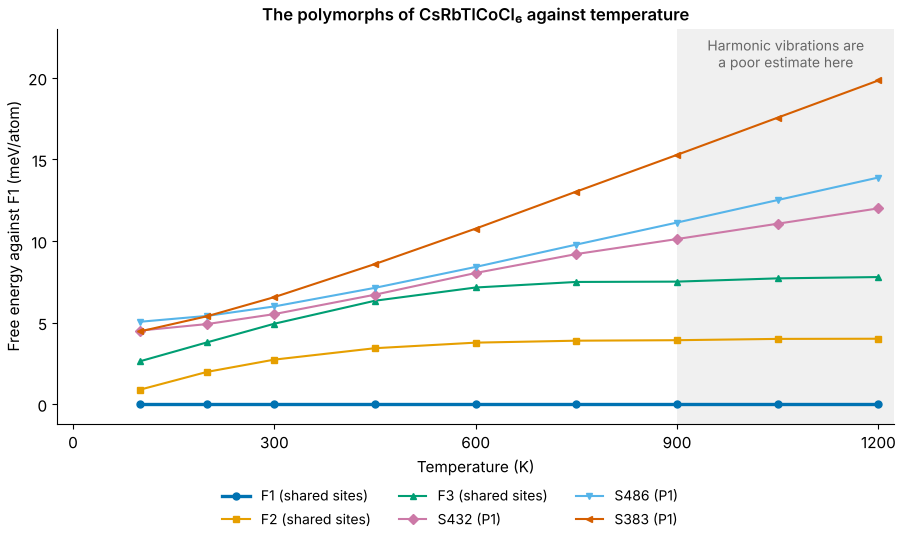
The free energies of the 6 polymorphs that come nearest to the lowest at some temperature up to 900 K, each with harmonic vibrations and any orderings of its own. The lowest is F1 from 100 to 900 K. The next is F2 at 300 K, 2.7 meV/atom higher, and F2 at 900 K, 3.9 meV/atom higher.

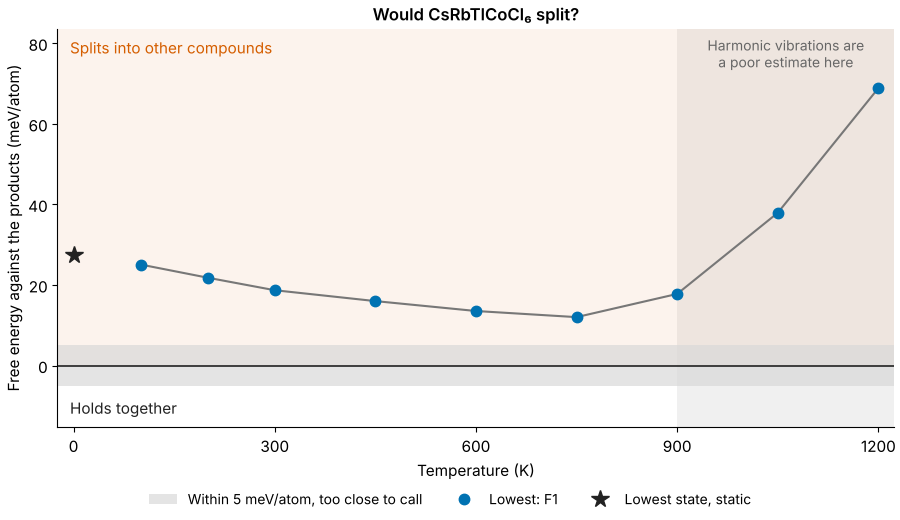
The free energy of the lowest polymorph against the lowest products at each temperature, in the learned potential with harmonic vibrations on both sides. It lies at +18.7 meV/atom at 300 K and +17.8 at 900 K. The products are Cs3Tl2Cl9, CsCoCl3, Rb2CoCl4 and Tl2Cl3 at 300 K, and Cs2CoCl4, CsTlCl3, Rb2CoCl4, Tl3CoCl5 and TlCl3 gas at 900 K. By 1200 K they are Cs2CoCl4, Rb2CoCl4, Cl2 gas and TlCl gas. They form no solid solutions, and nothing is allowed to melt.
